# The orderings of Cs5K5Rb6Tl5Au6Cl18F9 on framework F1

The nominal charges in Cs5K5Rb6Tl5Au6Cl18F9 are Cs +1, K +1, Rb +1, Tl +1, Au +1, Cl -1 and F -1. This lists ways in which its elements can be arranged on one framework, each relaxed, atoms and cell together. These energies come from a learned interatomic potential, not from DFT, and are for static structures at zero pressure.

Framework F1 was taken from state S5. In its cell of 54 atoms, K, Rb, Cs, Au and Tl share sites, which gives 12155534490939840 arrangements. With the shared sites taken as alike it has space group P1, and 1 symmetry operations map the cell on itself. 4947 distinct ones were relaxed. A lattice cluster expansion proposed most of them, by importance sampling, but every energy is the potential's own. In 2978 the atoms left the framework as they relaxed. Most random orderings don't keep this framework.

The mean cell, in Å and degrees: a 11.728, b 12.576, c 12.901, α 63.8, β 70.1, γ 89.6
Its other atoms, in fractional coordinates:
Cl 0.360 0.261 0.579
Cl 0.204 0.866 0.842
Cl 0.768 0.950 0.465
Cl 0.641 0.622 0.747
Cl 0.767 0.300 0.969
Cl 0.152 0.421 0.134
Cl 0.112 0.045 0.173
Cl 0.071 0.508 0.427
Cl 0.449 0.494 0.164
Cl 0.929 0.150 0.725
Cl 0.534 0.894 0.891
Cl 0.069 0.977 0.521
Cl 0.836 0.710 0.008
Cl 0.133 0.331 0.864
Cl 0.435 0.154 0.330
Cl 0.369 0.804 0.548
Cl 0.684 0.933 0.168
Cl 0.969 0.619 0.724
F 0.989 0.751 0.199
F 0.437 0.529 0.644
F 0.435 0.105 0.035
F 0.786 0.573 0.478
F 0.352 0.739 0.271
F 0.597 0.294 0.793
F 0.806 0.285 0.237
F 0.580 0.555 0.362
F 0.670 0.239 0.508
The shared sites:
1 0.181 0.266 0.428
2 0.500 0.017 0.604
3 0.250 0.701 0.121
4 0.133 0.925 0.683
5 0.546 0.557 0.956
6 0.337 0.570 0.802
7 0.845 0.110 0.184
8 0.454 0.312 0.961
9 0.138 0.233 0.153
10 0.886 0.547 0.300
11 0.978 0.767 0.420
12 0.830 0.426 0.678
13 0.864 0.208 0.413
14 0.035 0.238 0.794
15 0.653 0.091 0.919
16 0.796 0.840 0.744
17 0.948 0.901 0.021
18 0.571 0.719 0.158
19 0.594 0.232 0.143
20 0.939 0.471 0.013
21 0.604 0.368 0.326
22 0.357 0.946 0.271
23 0.622 0.717 0.448
24 0.168 0.710 0.641
25 0.323 0.539 0.485
26 0.581 0.397 0.580
27 0.315 0.099 0.880

Each line gives the elements on the shared sites in that order, the space group before relaxing if it isn't P1, the number of arrangements that symmetry makes the same as this one, the relaxed volume in Å³/atom, and the energy in meV per atom above the lowest state of Cs5K5Rb6Tl5Au6Cl18F9 that the search found. These are the 100 lowest of the 4947, in no order.

Cs Cs Cs Au Au Tl Rb Tl Au Tl Rb K Tl Au K Cs Tl K Au Rb K Rb Rb Au Rb K Cs, ×1, 29.23, +0.2
Cs Cs Rb Au Au Tl Rb Tl Au Tl Cs Rb Tl Au K Cs Tl K Au Rb K K Rb Au Rb K Cs, ×1, 29.25, +0.9
Rb Cs Cs Au Au Tl K Tl Au Tl Rb K Tl Au K Cs Tl K Au Cs Rb Rb Rb Au Rb K Cs, ×1, 29.12, +0.8
Cs Cs Rb Au Au Tl Rb Tl Au Tl Cs K Tl Au K Cs Tl K Au Rb Rb K Rb Au Rb K Cs, ×1, 29.20, +0.7
Cs Cs Cs Au Au Tl Rb Tl Au Tl Rb Rb Tl Au K Cs Tl K Au K Rb K Rb Au Rb K Cs, ×1, 29.25, +1.4
Cs Rb Cs Au Au Tl Rb Tl Au Tl Cs Rb Tl Au K Cs Tl K Au Rb K Rb Rb Au K K Cs, ×1, 29.30, +1.3
Rb Rb Cs Au Au Tl Rb Tl Au Tl Cs K Tl Au K Cs Tl K Au Rb K Rb Rb Au Cs K Cs, ×1, 29.02, +1.1
Cs Cs Cs Au Au Tl K Tl Au Tl Cs Rb Tl Au K Rb Tl K Au Rb K Rb Rb Au Rb K Cs, ×1, 29.29, +1.4
Cs Cs Cs Au Au Tl Rb Tl Au Tl Rb K Tl Au Rb Cs Tl K Au Rb K K Rb Au Rb K Cs, ×1, 29.19, +1.2
Cs Cs Cs Au Au Tl Rb Tl Au Tl Rb K Tl Au K Rb Tl K Au Rb Rb K Rb Au Cs K Cs, ×1, 29.21, +1.5
Rb Cs Cs Au Au Tl Rb Tl Au Tl Cs Rb Tl Au K Cs Tl K Au Rb Rb K K Au Rb K Cs, ×1, 29.08, +0.2
Cs Cs Rb Au Au Tl Rb Tl Au Tl Rb K Tl Au K Cs Tl K Au Cs Rb Rb K Au Rb K Cs, ×1, 29.23, +1.4
Rb Cs Cs Au Au Tl Rb Tl Au Tl Rb K Tl Au K Cs Tl K Au Rb Rb Rb K Au Cs K Cs, ×1, 29.09, +1.1
Cs Cs Cs Au Au Tl K Tl Au Tl Rb K Tl Au Rb Cs Tl K Au Rb Rb K Rb Au Rb K Cs, ×1, 29.17, +1.5
Cs Cs Cs Au Au Tl K Tl Au Tl Rb Rb Tl Au K Cs Tl K Au Rb K Rb Rb Au Rb K Cs, ×1, 29.25, +0.8
Cs Cs Cs Au Au Tl Rb Tl Au Tl Rb Rb Tl Au K Cs Tl K Au Rb Rb Rb K Au K K Cs, ×1, 29.31, +1.2
Cs Cs Cs Au Au Tl Rb Tl Au Tl Cs Rb Tl Au K Cs Tl K Au Rb Rb K K Au Rb K Rb, ×1, 29.25, +1.2
Rb Cs Rb Au Au Tl Rb Tl Au Tl Cs K Tl Au K Cs Tl K Au Cs Rb K Rb Au Rb K Cs, ×1, 29.07, +1.2
Cs Cs Cs Au Au Tl K Tl Au Tl Rb K Tl Au K Cs Tl K Au Rb Rb Rb Rb Au Rb K Cs, ×1, 29.21, +0.5
Cs Cs Rb Au Au Tl K Tl Au Tl Cs Rb Tl Au K Cs Tl K Au Rb Rb K Rb Au Rb K Cs, ×1, 29.23, +1.2
Rb Cs Cs Au Au Tl Rb Tl Au Tl Cs K Tl Au K Cs Tl K Au Rb Rb Rb Rb Au K K Cs, ×1, 29.17, +0.9
Rb Cs Cs Au Au Tl K Tl Au Tl Cs Rb Tl Au K Cs Tl K Au Rb Rb Rb K Au Rb K Cs, ×1, 29.12, +0.4
Rb Cs Cs Au Au Tl Rb Tl Au Tl Rb K Tl Au K Cs Tl K Au Cs Rb K Rb Au Rb K Cs, ×1, 29.09, +0.6
Cs Cs Rb Au Au Tl K Tl Au Tl Cs Rb Tl Au K Cs Tl K Au Rb K Rb Rb Au Rb K Cs, ×1, 29.26, +1.3
Cs Cs Cs Au Au Tl Rb Tl Au Tl Cs Rb Tl Au K Cs Tl K Au Rb K Rb K Au Rb K Rb, ×1, 29.28, +1.0
Rb Cs Cs Au Au Tl Rb Tl Au Tl Rb Rb Tl Au K Cs Tl K Au Cs K K Rb Au Rb K Cs, ×1, 29.13, +0.4
Cs Cs Cs Au Au Tl Tl Tl Au Tl Cs K Tl Au K Cs Rb K Au Rb Rb K Rb Au Rb K Rb, ×1, 29.23, +1.2
Cs Cs Rb Au Au Tl Rb Tl Au Tl Rb K Tl Au K Cs Tl K Au Rb Rb K Rb Au Cs K Cs, ×1, 29.17, +1.5
Cs Cs Cs Au Au Tl K Tl Au Tl Rb Rb Tl Au K Cs Tl K Au Rb Rb K Rb Au Rb K Cs, ×1, 29.22, +0.6
Cs Rb Cs Au Au Tl Rb Tl Au Tl Cs Rb Tl Au K Cs Tl K Au Rb Rb K K Au Rb K Cs, ×1, 29.19, +1.0
Cs Cs Cs Au Au Tl K Tl Au Tl Cs Rb Tl Au K Cs Tl K Au Rb Rb Rb K Au Rb K Rb, ×1, 29.27, +1.1
Cs Cs Cs Au Au Tl Rb Tl Au Tl Rb Rb Tl Au K Cs Tl K Au Rb K K Rb Au Rb K Cs, ×1, 29.24, +0.4
Rb Cs Cs Au Au Tl Rb Tl Au Tl Cs Rb Tl Au K Cs Tl K Au Cs K Rb K Au Rb K Rb, ×1, 29.15, +1.0
Rb Cs Cs Au Au Tl Rb Tl Au Tl Cs K Tl Au Rb Cs Tl K Au Rb Rb K K Au Rb K Cs, ×1, 29.03, +1.1
Cs Cs Cs Au Au Tl Rb Tl Au Tl Rb K Tl Au K Cs Tl K Au Rb Rb K Rb Au Rb K Cs, ×1, 29.20, +0.2
Rb Cs Cs Au Au Tl Tl Tl Au Tl Cs K Tl Au K Cs Rb K Au Rb Rb K Rb Au Rb K Cs, ×1, 29.09, +1.0
Rb Rb Cs Au Au Tl Rb Tl Au Tl Cs Rb Tl Au K Cs Tl K Au Rb K K Rb Au Cs K Cs, ×1, 29.00, +1.4
Rb Cs Cs Au Au Tl Rb Tl Au Tl Cs K Tl Au K Rb Tl K Au Cs Rb K Rb Au Rb K Cs, ×1, 29.11, +1.4
Rb Cs Cs Au Au Tl K Tl Au Tl Cs Rb Tl Au K Cs Tl K Au Rb Rb Rb Rb Au K K Cs, ×1, 29.20, +1.0
Rb Cs Cs Au Au Tl Rb Tl Au Tl Cs K Tl Au K Cs Tl K Au Rb Rb Rb K Au Rb K Cs, ×1, 29.10, +0.4
Cs Cs Cs Au Au Tl Rb Tl Au Tl Rb K Tl Au K Cs Tl K Au Cs Rb K Rb Au Rb K Rb, ×1, 29.23, +1.3
Cs Rb Cs Au Au Tl Rb Tl Au Tl Rb K Tl Au K Cs Tl K Au Cs K Rb Rb Au Rb K Cs, ×1, 29.21, +1.4
Cs Cs Cs Au Au Tl Rb Tl Au Tl Rb Rb Tl Au Rb Cs Tl K Au Rb K K K Au Rb K Cs, ×1, 29.20, +1.2
Rb Cs Cs Au Au Tl Rb Tl Au Tl Cs Rb Tl Au K Cs Tl K Au Rb K K Rb Au Rb K Cs, ×1, 29.10, 0.0
Cs Cs Cs Au Au Tl Rb Tl Au Tl Rb Rb Tl Au K Cs Tl K Au Cs K Rb K Au Rb K Rb, ×1, 29.29, +1.2
Cs Cs Cs Au Au Tl Rb Tl Au Tl Rb K Tl Au Rb Cs Tl K Au Rb Rb K K Au Rb K Cs, ×1, 29.15, +1.2
Rb Cs Cs Au Au Tl Rb Tl Au Tl Cs K Tl Au K Cs Tl K Au Rb Rb K Rb Au Rb K Cs, ×1, 29.07, +0.2
Cs Cs Cs Au Au Tl Tl Tl Au Tl Rb K Tl Au K Cs Rb K Au Rb Rb K Rb Au Rb K Cs, ×1, 29.22, +0.8
Cs Rb Cs Au Au Tl K Tl Au Tl Cs Rb Tl Au K Cs Tl K Au Rb K Rb Rb Au Rb K Cs, ×1, 29.22, +1.0
Cs Cs Cs Au Au Tl Rb Tl Au Tl Rb Rb Tl Au K Cs Tl K Au Rb K Rb K Au Rb K Cs, ×1, 29.26, +0.5
Rb Cs Cs Au Au Tl Rb Tl Au Tl Cs Rb Tl Au K Cs Tl K Au Cs K K Rb Au Rb K Rb, ×1, 29.14, +1.2
Cs Cs Cs Au Au Tl Rb Tl Au Tl Rb K Tl Au K Rb Tl K Au Cs Rb K Rb Au Rb K Cs, ×1, 29.27, +1.2
Cs Cs Cs Au Au Tl K Tl Au Tl Cs Rb Tl Au K Cs Tl K Au Rb Rb K Rb Au Rb K Rb, ×1, 29.25, +1.4
Cs Cs Cs Au Au Tl K Tl Au Tl Rb Rb Tl Au K Cs Tl K Au Rb Rb Rb Rb Au K K Cs, ×1, 29.31, +1.3
Cs Rb Cs Au Au Tl K Tl Au Tl Cs K Tl Au K Cs Tl K Au Rb Rb Rb Rb Au Rb K Cs, ×1, 29.20, +1.1
Cs Cs Rb Au Au Tl Rb Tl Au Tl Cs Rb Tl Au K Cs Tl K Au Rb Rb K K Au Rb K Cs, ×1, 29.22, +0.8
Cs Cs Cs Au Au Tl Rb Tl Au Tl Rb K Tl Au K Cs Tl K Au Rb Rb Rb K Au Rb K Cs, ×1, 29.22, +0.4
Rb Cs Cs Au Au Tl Rb Tl Au Tl Rb K Tl Au K Cs Tl K Au Cs Rb Rb Rb Au K K Cs, ×1, 29.20, +1.3
Rb Rb Cs Au Au Tl Rb Tl Au Tl Cs K Tl Au K Cs Tl K Au Cs K Rb Rb Au Rb K Cs, ×1, 29.08, +1.1
Cs Rb Cs Au Au Tl Rb Tl Au Tl Cs K Tl Au K Cs Tl K Au Rb K Rb Rb Au Rb K Cs, ×1, 29.20, +0.7
Cs Cs Cs Au Au Tl K Tl Au Tl Rb K Tl Au K Cs Tl K Au Rb Rb Rb Rb Au Cs K Rb, ×1, 29.18, +1.3
Rb Cs Rb Au Au Tl Rb Tl Au Tl Cs Rb Tl Au K Cs Tl K Au Cs Rb K K Au Rb K Cs, ×1, 29.09, +1.1
Cs Cs Cs Au Au Tl Rb Tl Au Tl Cs K Tl Au K Cs Tl K Au Rb Rb K Rb Au Rb K Rb, ×1, 29.23, +0.9
Rb Cs Cs Au Au Tl Rb Tl Au Tl Rb K Tl Au K Cs Tl K Au Cs Rb Rb K Au Rb K Cs, ×1, 29.11, +0.7
Cs Rb Cs Au Au Tl Rb Tl Au Tl Cs Rb Tl Au K Cs Tl K Au Rb K Rb K Au Cs K Rb, ×1, 29.17, +1.5
Cs Cs Cs Au Au Tl K Tl Au Tl Rb Rb Tl Au K Cs Tl K Au Rb Rb Rb K Au Rb K Cs, ×1, 29.25, +0.6
Cs Cs Cs Au Au Tl Rb Tl Au Tl Rb Rb Tl Au K Cs Tl K Au Rb K Rb Rb Au K K Cs, ×1, 29.33, +1.0
Cs Cs Cs Au Au Tl Rb Tl Au Tl Cs Rb Tl Au K Cs Tl K Au Rb K K Rb Au Rb K Rb, ×1, 29.27, +1.0
Cs Cs Rb Au Au Tl Rb Tl Au Tl Rb K Tl Au K Cs Tl K Au Cs K Rb Rb Au Rb K Cs, ×1, 29.25, +1.3
Rb Cs Rb Au Au Tl Rb Tl Au Tl Cs K Tl Au K Cs Tl K Au Rb Rb K Rb Au Cs K Cs, ×1, 29.01, +1.2
Cs Cs Cs Au Au Tl K Tl Au Tl Rb Rb Tl Au K Cs Tl K Au Cs Rb Rb K Au Rb K Rb, ×1, 29.29, +1.4
Rb Cs Cs Au Au Tl K Tl Au Tl Cs Rb Tl Au K Cs Tl K Au Rb Rb K Rb Au Rb K Cs, ×1, 29.08, +0.5
Cs Cs Cs Au Au Tl K Tl Au Tl Rb Rb Tl Au Rb Cs Tl K Au Rb Rb K K Au Rb K Cs, ×1, 29.17, +1.3
Cs Cs Cs Au Au Tl Rb Tl Au Tl Cs K Tl Au K Rb Tl K Au Rb Rb Rb K Au Rb K Cs, ×1, 29.30, +1.4
Cs Rb Cs Au Au Tl Rb Tl Au Tl Cs Rb Tl Au K Cs Tl K Au Rb K K Rb Au Rb K Cs, ×1, 29.21, +0.9
Rb Cs Cs Au Au Tl Rb Tl Au Tl Cs K Tl Au K Cs Tl Rb Au Rb K K Rb Au Rb K Cs, ×1, 29.05, +1.4
Cs Cs Rb Au Au Tl Rb Tl Au Tl Cs Rb Tl Au K Cs Tl K Au Rb K Rb Rb Au K K Cs, ×1, 29.34, +1.4
Cs Cs Cs Au Au Tl Rb Tl Au Tl Cs K Tl Au K Cs Tl K Au Rb K Rb Rb Au Rb K Rb, ×1, 29.24, +0.7
Cs Rb Cs Au Au Tl Rb Tl Au Tl Cs K Tl Au K Cs Tl K Au Rb Rb K Rb Au Rb K Cs, ×1, 29.18, +1.1
Cs Cs Rb Au Au Tl K Tl Au Tl Cs Rb Tl Au K Cs Tl K Au Rb Rb Rb K Au Rb K Cs, ×1, 29.25, +1.1
Rb Cs Cs Au Au Tl K Tl Au Tl Cs K Tl Au Rb Cs Tl K Au Rb Rb K Rb Au Rb K Cs, ×1, 29.02, +1.4
Rb Cs Cs Au Au Tl K Tl Au Tl Cs K Tl Au K Cs Tl K Au Cs Rb Rb Rb Au Rb K Rb, ×1, 29.10, +1.3
Rb Cs Rb Au Au Tl Rb Tl Au Tl Cs K Tl Au K Cs Tl K Au Rb K Rb Rb Au Cs K Cs, ×1, 29.04, +1.2
Cs Cs Rb Au Au Tl Rb Tl Au Tl Rb K Tl Au K Cs Tl K Au Cs Rb K Rb Au Rb K Cs, ×1, 29.22, +1.3
Rb Cs Cs Au Au Tl K Tl Au Tl Cs K Tl Au K Cs Tl K Au Rb Rb Rb Rb Au Rb K Cs, ×1, 29.09, +0.4
Rb Cs Cs Au Au Tl Rb Tl Au Tl Rb K Tl Au Rb Cs Tl K Au Cs K Rb K Au Rb K Cs, ×1, 29.09, +1.0
Rb Cs Cs Au Au Tl Rb Tl Au Tl Rb K Tl Au K Cs Tl K Au Rb Rb K Rb Au Cs K Cs, ×1, 29.06, +1.0
Rb Cs Rb Au Au Tl Rb Tl Au Tl Cs Rb Tl Au Rb Cs Tl K Au Cs K K K Au Rb K Cs, ×1, 29.04, +1.4
Rb Cs Cs Au Au Tl Rb Tl Au Tl Cs K Tl Au K Cs Tl K Au Rb K Rb Rb Au Rb K Cs, ×1, 29.09, +0.1
Cs Cs Cs Au Au Tl Rb Tl Au Tl Rb Rb Tl Au K Cs Tl K Au Cs Rb K K Au Rb K Rb, ×1, 29.27, +1.5
Rb Cs Cs Au Au Tl Rb Tl Au Tl Cs Rb Tl Au K Cs Tl K Au Rb K Rb K Au Cs K Rb, ×1, 29.06, +1.4
Rb Cs Cs Au Au Tl Rb Tl Au Tl Cs Rb Tl Au K Cs Tl K Au K Rb K Rb Au Rb K Cs, ×1, 29.13, +1.0
Cs Cs Cs Au Au Tl K Tl Au Tl Cs K Tl Au K Cs Tl K Au Rb Rb Rb Rb Au Rb K Rb, ×1, 29.23, +0.9
Rb Cs Cs Au Au Tl Rb Tl Au Tl Cs K Tl Au Rb Cs Tl K Au Rb K K Rb Au Rb K Cs, ×1, 29.04, +1.0
Cs Cs Cs Au Au Tl Rb Tl Au Tl Rb K Tl Au K Cs Tl K Au Rb Rb K Rb Au Cs K Rb, ×1, 29.17, +1.3
Rb Rb Cs Au Au Tl Rb Tl Au Tl Cs Rb Tl Au K Cs Tl K Au Cs K K Rb Au Rb K Cs, ×1, 29.09, +1.2
Cs Cs Cs Au Au Tl K Tl Au Tl Cs Rb Tl Au K Cs Tl K Au Rb K Rb Rb Au Rb K Rb, ×1, 29.27, +1.1
Cs Cs Rb Au Au Tl Rb Tl Au Tl Cs K Tl Au K Cs Tl K Au Rb Rb Rb K Au Rb K Cs, ×1, 29.21, +0.9
Cs Rb Cs Au Au Tl K Tl Au Tl Cs Rb Tl Au K Cs Tl K Au Rb Rb K Rb Au Rb K Cs, ×1, 29.18, +1.4
Cs Cs Cs Au Au Tl Rb Tl Au Tl Rb Rb Tl Au K Cs Tl K Au Rb Rb K K Au Rb K Cs, ×1, 29.21, +0.4

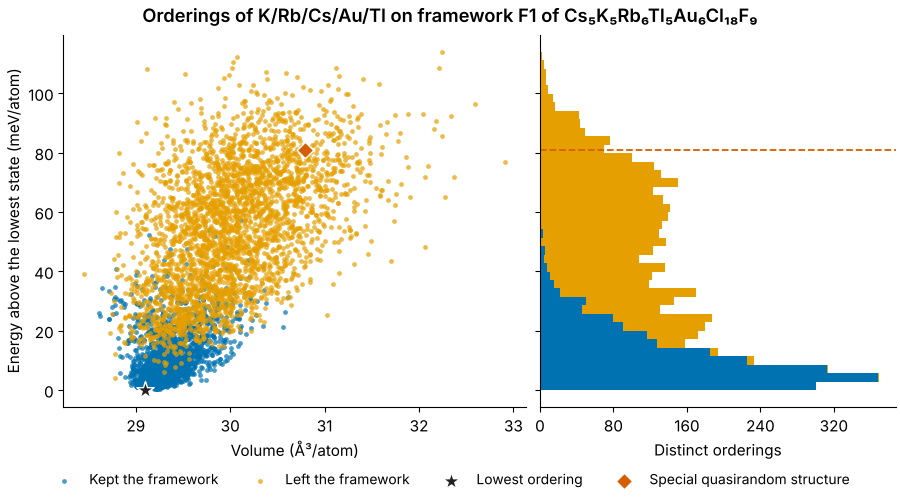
A sample of 4,947 orderings of K/Rb/Cs/Au/Tl in the 54-atom cell of framework F1, weighted towards low energies, lies from 0.0 to +114.1 meV/atom once relaxed. The special quasirandom structure lies at +81.0. In 2,978 the atoms left the framework.
